# The search for the structures of K3AgSe2O6

The nominal charges in K3AgSe2O6 are K +1, Ag +1, Se +4 and O -2. A search relaxed 30908 starts, in cells of up to 60 atoms, and found 2317 distinct states, numbered from the lowest. These energies come from a learned interatomic potential, not from DFT, and are for static structures at zero pressure. They are in meV per atom above the lowest state. A structure is given by its space group, its conventional cell in Å and degrees, and one atom of each site, with its Wyckoff position and fractional coordinates. Wave vectors and meshes refer to the primitive cell that was calculated, which isn't always the one printed. An atom's neighbours are those within 1.2 times the distance of its nearest, with each distance scaled by the two atoms' covalent radii, and any within the sum of those radii.

## The course of the search

Of the states, 27 lie within 5 meV/atom of the lowest, 313 within 10, 1070 within 25, 1559 within 50 and 2115 within 100. After the first search, 3 more lineages each began from starts of their own, and then all were merged. Before the merger the first search ended at 0.0 meV/atom, and the others at 0.0, 0.0 and 0.0. Of the single starts from known types or random cells, 1 relaxed straight to the lowest state, or were merged with one that did; a search can also get there by changing other states. Within 50 meV/atom of it, starts reached 1552 states, 1016 of them only once and 199 twice. By the Chao1 estimate about 2578 more in that range were missed.

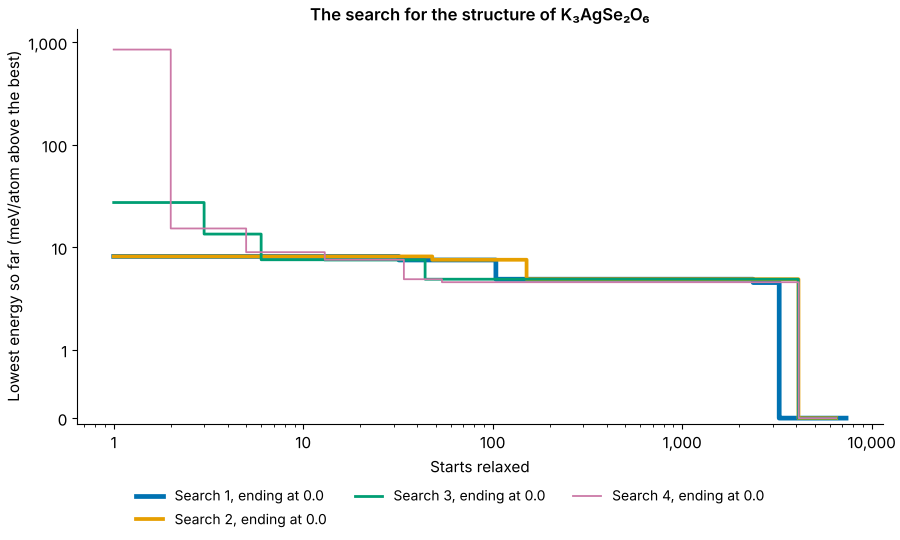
The lowest energy against the number of starts in 4 independent searches, which ended at 0.0, 0.0, 0.0 and 0.0 meV/atom above the lowest state. They were then merged, and 3,960 more starts, not shown, found nothing lower. The energy axis is linear up to 1 meV/atom and logarithmic above.

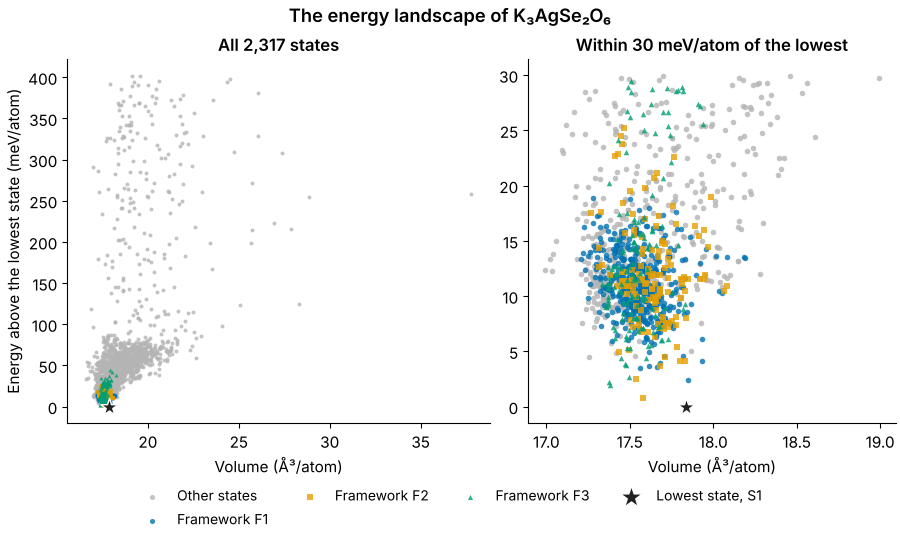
The energy and volume of the 2,317 states that the search relaxed fully, of which 1,153 lie within 30 meV/atom of the lowest. The lowest, S1, has space group P-1 and 17.84 Å³/atom. Only the lower starts were followed to the end, so high states are under-counted. A framework's colour marks any state that loosely matches its geometry, in a cell of any size.

## The low-lying structures

S1, with 24 atoms in the cell that was calculated:
P-1; a 5.656, b 7.047, c 10.755, α 92.0, β 91.1, γ 91.6
K 2i 0.263 0.171 0.900
K 2i 0.749 0.952 0.760
K 2i 0.244 0.848 0.551
Ag 2i 0.754 0.443 0.773
Se 2i 0.210 0.676 0.907
Se 2i 0.738 0.662 0.405
O 2i 0.252 0.813 0.037
O 2i 0.498 0.750 0.332
O 2i 0.962 0.770 0.331
O 2i 0.093 0.333 0.105
O 2i 0.262 0.217 0.458
O 2i 0.714 0.178 0.206
K has 6 or 7 O at 2.59–3.00 Å; Ag has 3 O at 2.17–2.48 Å; Se has 3 O at 1.67–1.71 Å.
Volume 17.84 Å³/atom. Energy 0.0 meV/atom.
By those neighbours, the K polyhedra share corners, edges and faces with one another and form sheets; no two Ag share an anion; no two Se share an anion. All the bonds between cations and anions together form a three-dimensional network.

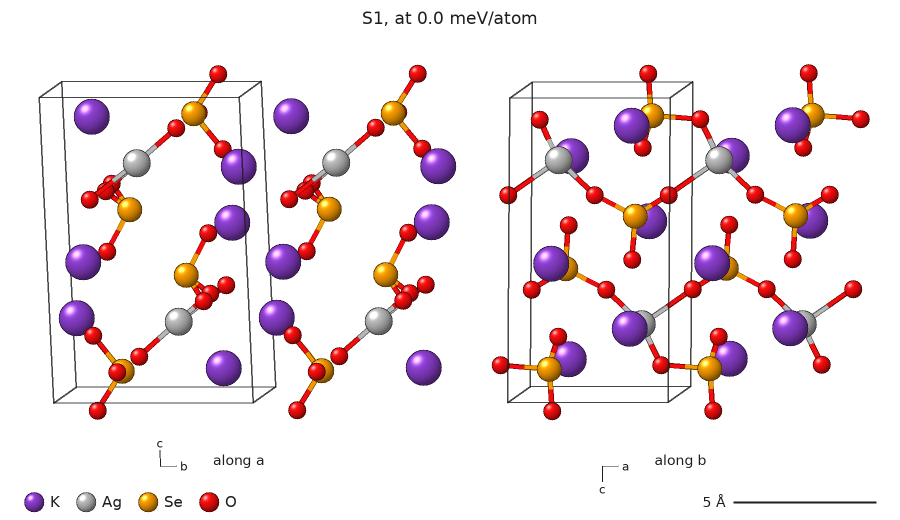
S1, at 0.0 meV/atom, seen along a (left) and along b (right), with its conventional cell outlined. The bonds of K are left out.

S2, with 36 atoms in the cell that was calculated:
P1; a 5.805, b 7.142, c 15.479, α 88.6, β 81.6, γ 85.4
K 0.005 0.861 0.000
K 0.474 0.560 0.105
K 0.043 0.340 0.019
K 0.335 0.343 0.332
K 0.195 0.124 0.559
K 0.664 0.821 0.664
K 0.103 0.489 0.788
K 0.627 0.342 0.645
K 0.566 0.193 0.876
Ag 0.888 0.207 0.229
Ag 0.334 0.844 0.331
Ag 0.784 0.474 0.435
Se 0.897 0.699 0.237
Se 0.467 0.050 0.131
Se 0.203 0.632 0.533
Se 0.772 0.983 0.427
Se 0.558 0.670 0.883
Se 0.111 0.012 0.781
O 0.753 0.523 0.292
O 0.177 0.655 0.259
O 0.922 0.631 0.134
O 0.286 0.239 0.165
O 0.730 0.145 0.110
O 0.406 0.009 0.031
O 0.264 0.673 0.633
O 0.385 0.444 0.498
O 0.941 0.536 0.555
O 0.746 0.052 0.530
O 0.922 0.156 0.373
O 0.494 0.031 0.404
O 0.327 0.566 0.936
O 0.775 0.592 0.938
O 0.617 0.547 0.789
O 0.052 0.135 0.875
O 0.343 0.115 0.727
O 0.894 0.090 0.726
K has 6 or 7 O at 2.58–3.21 Å; Ag has 2 or 4 O at 2.11–2.51 Å; Se has 3 O at 1.66–1.71 Å.
Volume 17.58 Å³/atom. Energy +0.8 meV/atom.
By those neighbours, the K polyhedra share corners, edges and faces with one another and form a three-dimensional network; the Ag polyhedra share edges with one another and form isolated groups; no two Se share an anion. All the bonds between cations and anions together form a three-dimensional network.

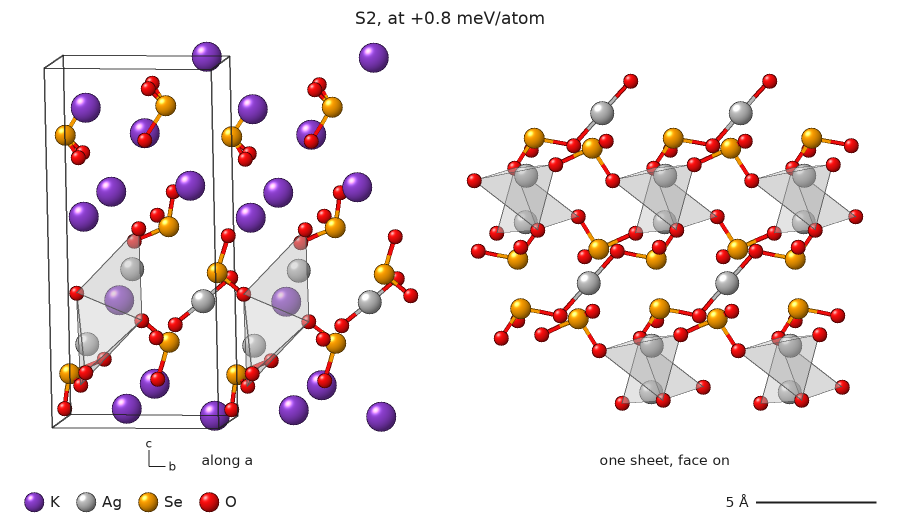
S2, at +0.8 meV/atom, seen along a (left) and as one sheet, face on (right), with its conventional cell outlined. Polyhedra are drawn round Ag where four to nine neighbours enclose it, and the bonds of K are left out.

S3, with 24 atoms in the cell that was calculated:
C2/c; a 7.554, b 7.311, c 15.467, α 90.0, β 102.4, γ 90.0
K 4e 0.000 0.630 0.750
K 8f 0.831 0.622 0.411
Ag 4e 0.000 0.875 0.250
Se 8f 0.319 0.601 0.396
O 8f 0.245 0.351 0.787
O 8f 0.003 0.962 0.108
O 8f 0.160 0.544 0.917
K has 6 O at 2.67–3.00 Å; Ag has 4 O at 2.30–2.45 Å; Se has 3 O at 1.69–1.71 Å.
Volume 17.38 Å³/atom. Energy +2.0 meV/atom.
By those neighbours, the K polyhedra share corners and edges with one another and form a three-dimensional network; no two Ag share an anion; no two Se share an anion. All the bonds between cations and anions together form a three-dimensional network.

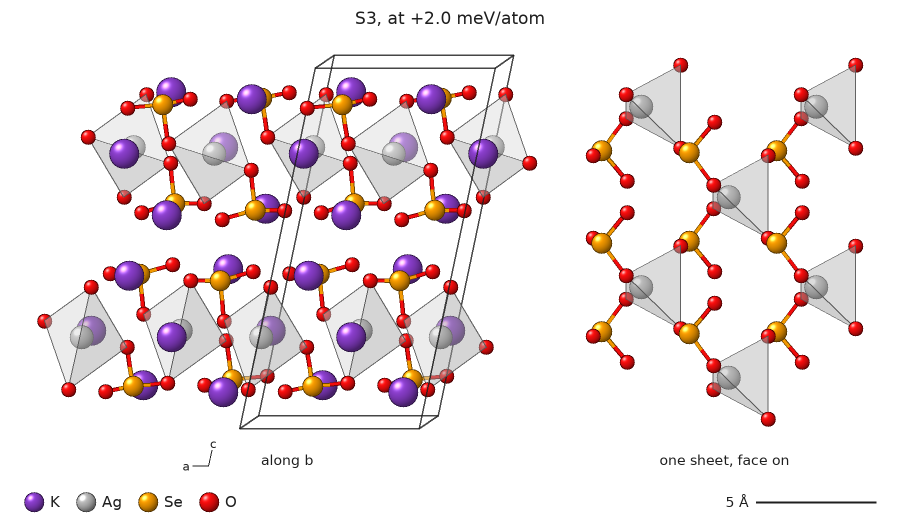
S3, at +2.0 meV/atom, seen along b (left) and as one sheet, face on (right), with its conventional cell outlined. Polyhedra are drawn round Ag, and the bonds of K are left out.

S4, with 24 atoms in the cell that was calculated:
P-1; a 5.249, b 5.253, c 15.549, α 99.2, β 99.2, γ 92.0
K 2i 0.111 0.390 0.250
K 2i 0.966 0.204 0.911
K 2i 0.704 0.467 0.411
Ag 2i 0.393 0.106 0.750
Se 2i 0.481 0.713 0.897
Se 2i 0.214 0.982 0.397
O 2i 0.085 0.904 0.288
O 2i 0.468 0.056 0.608
O 2i 0.557 0.969 0.108
O 2i 0.597 0.416 0.212
O 2i 0.194 0.302 0.083
O 2i 0.199 0.307 0.417
K has 6 O at 2.67–3.03 Å; Ag has 4 O at 2.28–2.48 Å; Se has 3 O at 1.69–1.70 Å.
Volume 17.37 Å³/atom. Energy +2.2 meV/atom.
By those neighbours, the K polyhedra share corners and edges with one another and form a three-dimensional network; no two Ag share an anion; no two Se share an anion. All the bonds between cations and anions together form a three-dimensional network.

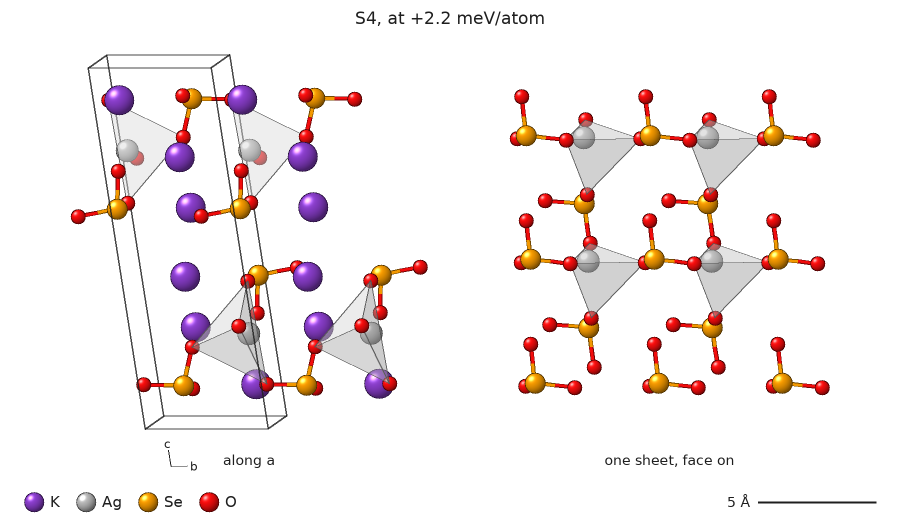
S4, at +2.2 meV/atom, seen along a (left) and as one sheet, face on (right), with its conventional cell outlined. Polyhedra are drawn round Ag, and the bonds of K are left out.

S5, with 24 atoms in the cell that was calculated:
P21; a 7.058, b 5.650, c 10.759, α 90.0, β 93.1, γ 90.0
K 2a 0.653 0.208 0.950
K 2a 0.546 0.717 0.740
K 2a 0.669 0.722 0.401
Ag 2a 0.055 0.721 0.723
Se 2a 0.838 0.709 0.099
Se 2a 0.826 0.252 0.598
O 2a 0.728 0.932 0.170
O 2a 0.753 0.469 0.173
O 2a 0.716 0.696 0.961
O 2a 0.680 0.173 0.709
O 2a 0.691 0.214 0.465
O 2a 0.828 0.554 0.610
K has 6 or 7 O at 2.60–2.99 Å; Ag has 3 O at 2.17–2.48 Å; Se has 3 O at 1.67–1.71 Å.
Volume 17.85 Å³/atom. Energy +2.4 meV/atom.
By those neighbours, the K polyhedra share corners, edges and faces with one another and form sheets; no two Ag share an anion; no two Se share an anion. All the bonds between cations and anions together form a three-dimensional network.

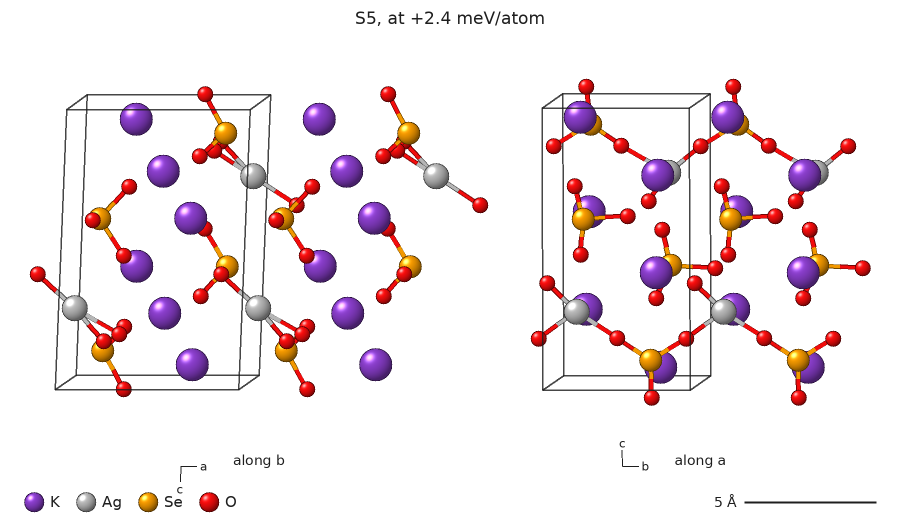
S5, at +2.4 meV/atom, seen along b (left) and along a (right), with its conventional cell outlined. The bonds of K are left out.

S6, with 36 atoms in the cell that was calculated:
P1; a 5.782, b 7.031, c 15.756, α 89.5, β 80.8, γ 86.9
K 0.986 0.862 0.002
K 0.462 0.514 0.104
K 0.999 0.344 0.008
K 0.347 0.356 0.338
K 0.207 0.125 0.557
K 0.677 0.827 0.661
K 0.099 0.495 0.783
K 0.636 0.348 0.643
K 0.568 0.207 0.869
Ag 0.901 0.192 0.227
Ag 0.339 0.873 0.321
Ag 0.806 0.463 0.433
Se 0.914 0.685 0.233
Se 0.452 0.028 0.118
Se 0.219 0.640 0.533
Se 0.780 0.976 0.428
Se 0.543 0.684 0.882
Se 0.117 0.014 0.777
O 0.786 0.502 0.291
O 0.199 0.658 0.250
O 0.933 0.605 0.133
O 0.502 0.154 0.203
O 0.599 0.143 0.034
O 0.167 0.090 0.111
O 0.263 0.689 0.633
O 0.406 0.451 0.503
O 0.956 0.537 0.552
O 0.761 0.054 0.529
O 0.952 0.139 0.372
O 0.506 0.038 0.406
O 0.304 0.581 0.933
O 0.755 0.601 0.936
O 0.604 0.564 0.788
O 0.071 0.129 0.873
O 0.356 0.115 0.725
O 0.903 0.110 0.726
K has 6 to 8 O at 2.56–3.18 Å (uncounted ones from 3.16); Ag has 2 or 4 O at 2.15–2.53 Å; Se has 3 O at 1.67–1.71 Å.
Volume 17.54 Å³/atom. Energy +2.5 meV/atom.
By those neighbours, the K polyhedra share corners, edges and faces with one another and form a three-dimensional network; the Ag polyhedra share edges with one another and form isolated groups; no two Se share an anion. All the bonds between cations and anions together form a three-dimensional network.

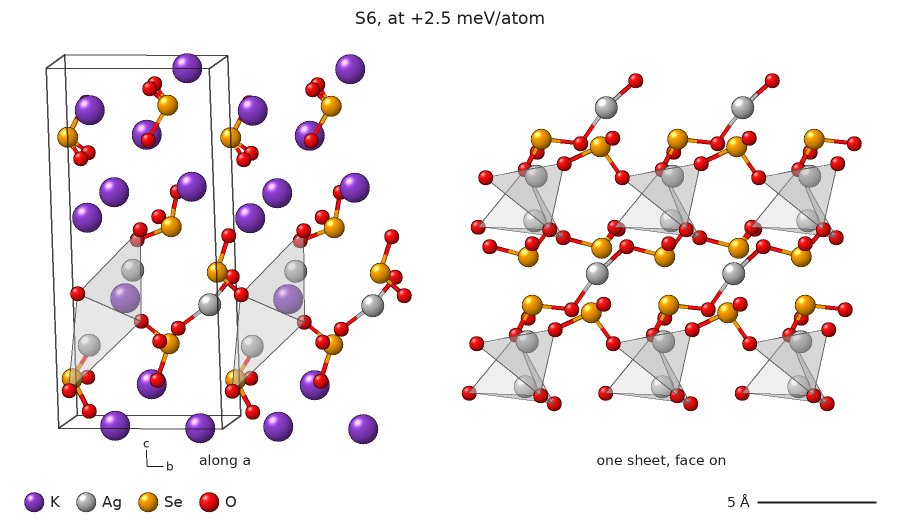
S6, at +2.5 meV/atom, seen along a (left) and as one sheet, face on (right), with its conventional cell outlined. Polyhedra are drawn round Ag where four to nine neighbours enclose it, and the bonds of K are left out.

S7, with 24 atoms in the cell that was calculated:
P-1; a 5.274, b 5.278, c 15.477, α 81.4, β 80.4, γ 89.9
K 2i 0.211 0.457 0.589
K 2i 0.548 0.793 0.911
K 2i 0.357 0.634 0.250
Ag 2i 0.860 0.130 0.250
Se 2i 0.088 0.276 0.896
Se 2i 0.679 0.915 0.604
O 2i 0.953 0.040 0.108
O 2i 0.698 0.887 0.714
O 2i 0.282 0.388 0.417
O 2i 0.608 0.704 0.083
O 2i 0.121 0.399 0.786
O 2i 0.642 0.042 0.392
K has 6 O at 2.67–2.99 Å; Ag has 4 O at 2.29–2.48 Å; Se has 3 O at 1.69–1.71 Å.
Volume 17.49 Å³/atom. Energy +2.7 meV/atom.
By those neighbours, the K polyhedra share corners and edges with one another and form a three-dimensional network; no two Ag share an anion; no two Se share an anion. All the bonds between cations and anions together form a three-dimensional network.

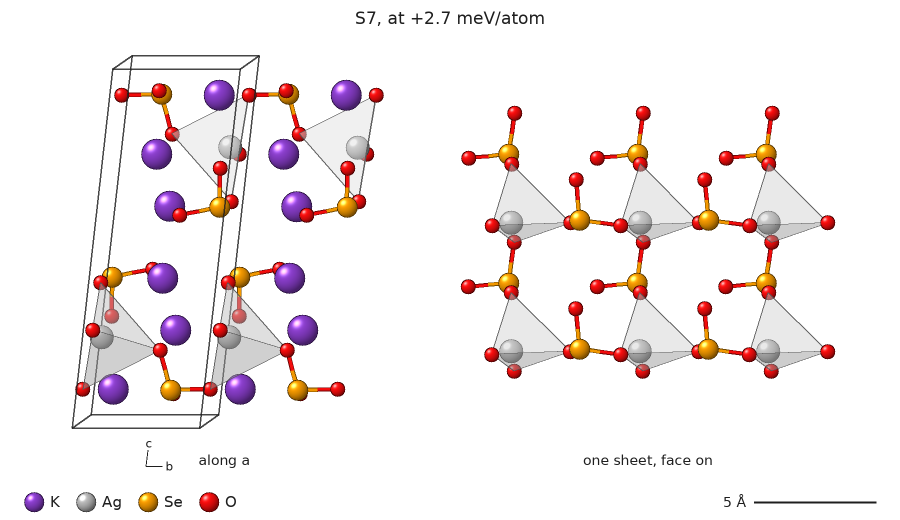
S7, at +2.7 meV/atom, seen along a (left) and as one sheet, face on (right), with its conventional cell outlined. Polyhedra are drawn round Ag, and the bonds of K are left out.

S8, with 36 atoms in the cell that was calculated:
P1; a 5.833, b 6.918, c 15.900, α 91.4, β 99.7, γ 90.5
K 0.984 0.146 0.995
K 0.450 0.498 0.891
K 0.985 0.663 0.989
K 0.334 0.665 0.665
K 0.214 0.825 0.441
K 0.682 0.184 0.340
K 0.097 0.524 0.208
K 0.676 0.668 0.346
K 0.565 0.804 0.127
Ag 0.894 0.797 0.772
Ag 0.331 0.173 0.662
Ag 0.774 0.510 0.563
Se 0.904 0.308 0.765
Se 0.438 0.980 0.882
Se 0.230 0.337 0.450
Se 0.765 0.009 0.570
Se 0.543 0.322 0.113
Se 0.120 0.007 0.222
O 0.744 0.479 0.709
O 0.180 0.358 0.749
O 0.914 0.391 0.866
O 0.514 0.846 0.802
O 0.601 0.889 0.969
O 0.168 0.890 0.887
O 0.058 0.449 0.370
O 0.494 0.441 0.447
O 0.157 0.437 0.539
O 0.763 0.938 0.469
O 0.906 0.825 0.624
O 0.482 0.971 0.582
O 0.304 0.422 0.058
O 0.757 0.423 0.070
O 0.571 0.438 0.210
O 0.093 0.890 0.126
O 0.359 0.909 0.278
O 0.906 0.906 0.266
K has 6 to 8 O at 2.55–3.18 Å (uncounted ones from 3.24); Ag has 2 or 4 O at 2.15–2.49 Å; Se has 3 O at 1.67–1.71 Å.
Volume 17.56 Å³/atom. Energy +3.5 meV/atom.
By those neighbours, the K polyhedra share corners, edges and faces with one another and form a three-dimensional network; the Ag polyhedra share edges with one another and form isolated groups; no two Se share an anion. All the bonds between cations and anions together form a three-dimensional network.

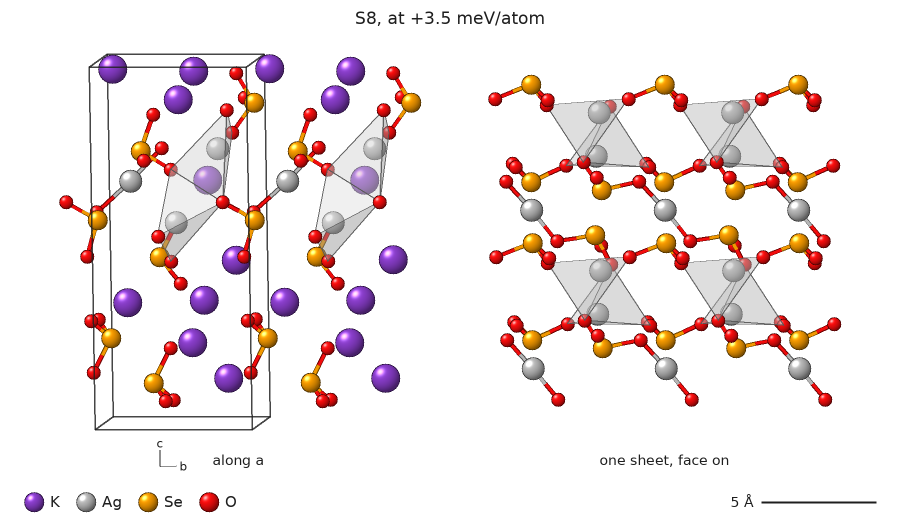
S8, at +3.5 meV/atom, seen along a (left) and as one sheet, face on (right), with its conventional cell outlined. Polyhedra are drawn round Ag where four to nine neighbours enclose it, and the bonds of K are left out.

S9, with 48 atoms in the cell that was calculated:
P1; a 5.697, b 6.988, c 21.312, α 91.5, β 91.0, γ 90.3
K 0.755 0.475 0.382
K 0.747 0.328 0.050
K 0.262 0.689 0.450
K 0.276 0.987 0.121
K 0.257 0.509 0.117
K 0.262 0.365 0.277
K 0.756 0.651 0.222
K 0.747 0.449 0.882
K 0.738 0.343 0.550
K 0.250 0.557 0.622
K 0.244 0.347 0.780
K 0.757 0.651 0.723
Ag 0.757 0.966 0.380
Ag 0.752 0.937 0.888
Ag 0.239 0.641 0.952
Ag 0.245 0.067 0.614
Se 0.757 0.810 0.038
Se 0.215 0.186 0.454
Se 0.259 0.856 0.293
Se 0.763 0.165 0.209
Se 0.785 0.843 0.546
Se 0.218 0.150 0.953
Se 0.263 0.834 0.803
Se 0.742 0.164 0.703
O 0.045 0.749 0.040
O 0.655 0.708 0.103
O 0.745 0.709 0.480
O 0.300 0.336 0.399
O 0.269 0.241 0.025
O 0.916 0.181 0.446
O 0.504 0.769 0.329
O 0.043 0.744 0.331
O 0.258 0.739 0.223
O 0.992 0.253 0.170
O 0.775 0.288 0.278
O 0.534 0.266 0.172
O 0.085 0.843 0.554
O 0.701 0.695 0.602
O 0.649 0.667 0.979
O 0.294 0.331 0.906
O 0.249 0.322 0.521
O 0.918 0.156 0.948
O 0.528 0.754 0.828
O 0.073 0.711 0.847
O 0.237 0.721 0.733
O 0.959 0.280 0.667
O 0.738 0.279 0.773
O 0.499 0.254 0.667
K has 6 or 7 O at 2.54–3.12 Å (uncounted ones from 3.13); Ag has 3 or 4 O at 2.16–2.58 Å; Se has 3 O at 1.68–1.71 Å.
Volume 17.66 Å³/atom. Energy +3.5 meV/atom.
By those neighbours, the K polyhedra share corners, edges and faces with one another and form a three-dimensional network; the Ag polyhedra share corners with one another and form isolated groups; no two Se share an anion. All the bonds between cations and anions together form a three-dimensional network.

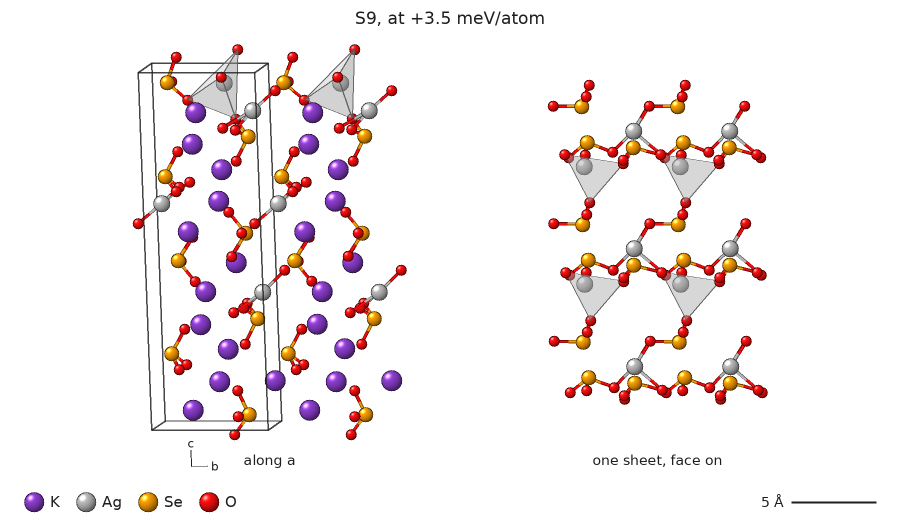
S9, at +3.5 meV/atom, seen along a (left) and as one sheet, face on (right), with its conventional cell outlined. Polyhedra are drawn round Ag where four to nine neighbours enclose it, and the bonds of K are left out.

S10, with 36 atoms in the cell that was calculated:
P1; a 5.875, b 7.160, c 15.353, α 87.8, β 81.1, γ 86.7
K 0.000 0.852 0.998
K 0.468 0.563 0.093
K 0.034 0.339 0.012
K 0.346 0.338 0.324
K 0.203 0.111 0.555
K 0.671 0.828 0.652
K 0.103 0.491 0.777
K 0.635 0.338 0.643
K 0.566 0.189 0.873
Ag 0.908 0.196 0.221
Ag 0.346 0.855 0.323
Ag 0.772 0.435 0.436
Se 0.851 0.669 0.239
Se 0.462 0.045 0.126
Se 0.212 0.625 0.522
Se 0.818 0.969 0.420
Se 0.560 0.669 0.873
Se 0.110 0.009 0.777
O 0.561 0.637 0.255
O 0.946 0.482 0.297
O 0.930 0.608 0.134
O 0.406 0.983 0.028
O 0.726 0.135 0.101
O 0.287 0.238 0.151
O 0.272 0.703 0.616
O 0.390 0.431 0.501
O 0.953 0.531 0.553
O 0.736 0.085 0.513
O 0.088 0.049 0.388
O 0.667 0.080 0.347
O 0.324 0.566 0.926
O 0.768 0.586 0.931
O 0.621 0.550 0.779
O 0.048 0.132 0.871
O 0.346 0.111 0.724
O 0.903 0.090 0.719
K has 6 to 8 O at 2.57–3.36 Å (uncounted ones from 3.27); Ag has 2 to 4 O at 2.14–2.43 Å; Se has 3 O at 1.67–1.71 Å.
Volume 17.68 Å³/atom. Energy +3.7 meV/atom.
By those neighbours, the K polyhedra share corners, edges and faces with one another and form a three-dimensional network; the Ag polyhedra share corners with one another and form isolated groups; no two Se share an anion. All the bonds between cations and anions together form a three-dimensional network.

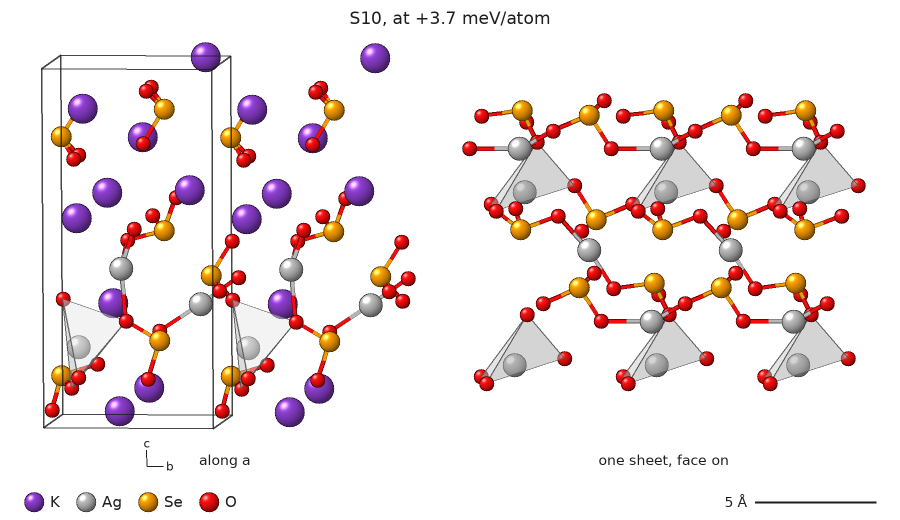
S10, at +3.7 meV/atom, seen along a (left) and as one sheet, face on (right), with its conventional cell outlined. Polyhedra are drawn round Ag where four to nine neighbours enclose it, and the bonds of K are left out.

S11, with 36 atoms in the cell that was calculated:
P1; a 5.840, b 6.961, c 15.863, α 89.0, β 79.6, γ 89.6
K 0.014 0.861 0.995
K 0.547 0.503 0.895
K 0.007 0.346 0.989
K 0.670 0.354 0.669
K 0.766 0.150 0.444
K 0.320 0.827 0.339
K 0.888 0.487 0.208
K 0.293 0.345 0.350
K 0.424 0.203 0.128
Ag 0.112 0.177 0.772
Ag 0.671 0.876 0.677
Ag 0.226 0.459 0.563
Se 0.099 0.678 0.762
Se 0.565 0.018 0.885
Se 0.766 0.645 0.457
Se 0.234 0.975 0.570
Se 0.444 0.685 0.114
Se 0.871 0.006 0.221
O 0.227 0.487 0.708
O 0.813 0.655 0.753
O 0.096 0.610 0.864
O 0.497 0.125 0.797
O 0.389 0.127 0.966
O 0.828 0.116 0.890
O 0.927 0.611 0.360
O 0.502 0.555 0.447
O 0.867 0.475 0.518
O 0.243 0.069 0.471
O 0.041 0.121 0.632
O 0.494 0.048 0.593
O 0.690 0.594 0.056
O 0.238 0.583 0.068
O 0.418 0.566 0.209
O 0.901 0.122 0.125
O 0.628 0.106 0.278
O 0.081 0.103 0.266
K has 6 to 8 O at 2.59–3.24 Å (uncounted ones from 3.15); Ag has 2 or 4 O at 2.18–2.72 Å (uncounted ones from 2.65); Se has 3 O at 1.67–1.71 Å.
Volume 17.61 Å³/atom. Energy +3.7 meV/atom.
By those neighbours, the K polyhedra share corners, edges and faces with one another and form a three-dimensional network; the Ag polyhedra share edges with one another and form isolated groups; no two Se share an anion. All the bonds between cations and anions together form a three-dimensional network.

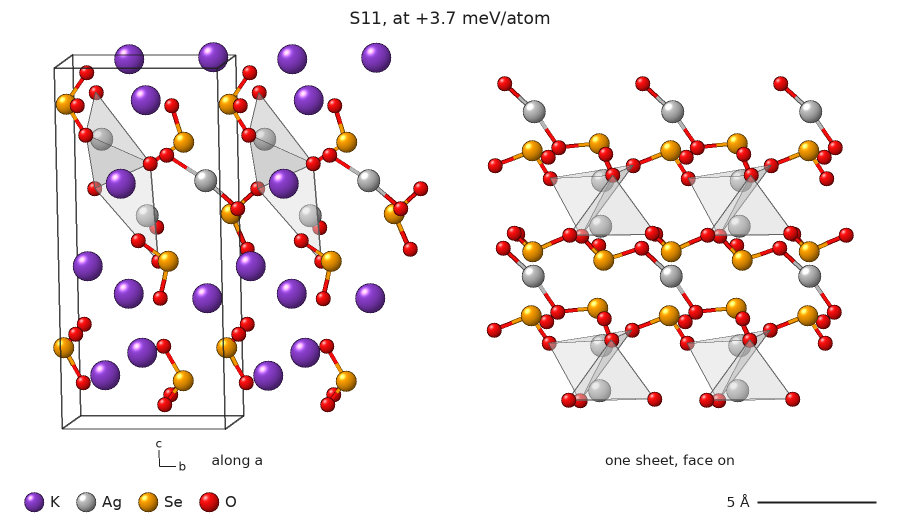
S11, at +3.7 meV/atom, seen along a (left) and as one sheet, face on (right), with its conventional cell outlined. Polyhedra are drawn round Ag where four to nine neighbours enclose it, and the bonds of K are left out.

S12, with 24 atoms in the cell that was calculated:
P1; a 5.250, b 5.283, c 15.509, α 81.3, β 80.6, γ 89.1
K 0.242 0.976 0.671
K 0.887 0.634 0.347
K 0.651 0.879 0.849
K 0.973 0.214 0.172
K 0.071 0.790 0.009
K 0.831 0.060 0.511
Ag 0.564 0.295 0.010
Ag 0.328 0.559 0.510
Se 0.420 0.153 0.364
Se 0.726 0.511 0.656
Se 0.163 0.342 0.865
Se 0.516 0.704 0.155
O 0.469 0.389 0.152
O 0.851 0.539 0.546
O 0.148 0.039 0.843
O 0.822 0.716 0.175
O 0.346 0.030 0.473
O 0.480 0.383 0.868
O 0.038 0.312 0.974
O 0.368 0.469 0.368
O 0.744 0.814 0.677
O 0.408 0.473 0.652
O 0.547 0.825 0.046
O 0.745 0.134 0.344
K has 6 O at 2.66–3.02 Å; Ag has 4 O at 2.29–2.48 Å; Se has 3 O at 1.69–1.71 Å.
Volume 17.48 Å³/atom. Energy +3.8 meV/atom.
By those neighbours, the K polyhedra share corners and edges with one another and form a three-dimensional network; no two Ag share an anion; no two Se share an anion. All the bonds between cations and anions together form a three-dimensional network.

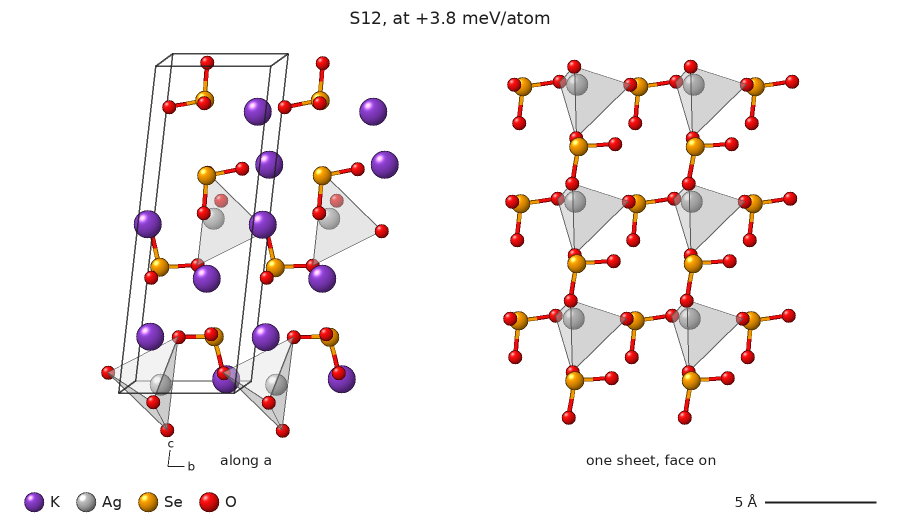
S12, at +3.8 meV/atom, seen along a (left) and as one sheet, face on (right), with its conventional cell outlined. Polyhedra are drawn round Ag, and the bonds of K are left out.

S13, with 24 atoms in the cell that was calculated:
P1; a 5.253, b 5.278, c 15.545, α 80.3, β 80.8, γ 88.9
K 0.608 0.868 0.242
K 0.366 0.149 0.744
K 0.787 0.059 0.904
K 0.545 0.300 0.405
K 0.470 0.720 0.580
K 0.197 0.955 0.081
Ag 0.875 0.647 0.743
Ag 0.109 0.366 0.243
Se 0.276 0.595 0.889
Se 0.020 0.827 0.389
Se 0.919 0.185 0.597
Se 0.712 0.421 0.096
O 0.095 0.806 0.279
O 0.969 0.865 0.601
O 0.029 0.457 0.101
O 0.586 0.390 0.206
O 0.889 0.205 0.706
O 0.067 0.147 0.385
O 0.959 0.555 0.885
O 0.402 0.628 0.779
O 0.693 0.119 0.075
O 0.696 0.795 0.408
O 0.291 0.897 0.910
O 0.612 0.221 0.577
K has 6 O at 2.66–3.03 Å; Ag has 4 O at 2.29–2.49 Å; Se has 3 O at 1.69–1.70 Å.
Volume 17.47 Å³/atom. Energy +3.9 meV/atom.
By those neighbours, the K polyhedra share corners and edges with one another and form a three-dimensional network; no two Ag share an anion; no two Se share an anion. All the bonds between cations and anions together form a three-dimensional network.

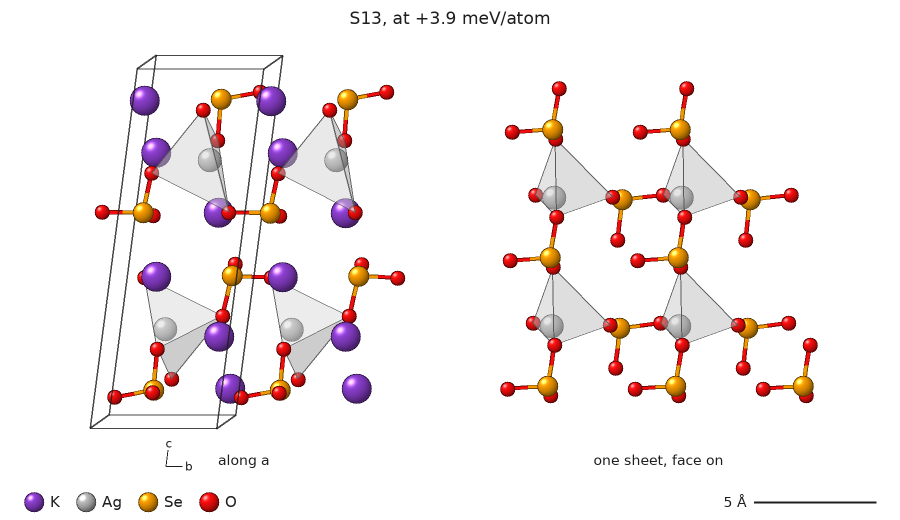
S13, at +3.9 meV/atom, seen along a (left) and as one sheet, face on (right), with its conventional cell outlined. Polyhedra are drawn round Ag, and the bonds of K are left out.

S14, with 48 atoms in the cell that was calculated:
P1; a 6.997, b 10.611, c 11.433, α 90.4, β 90.8, γ 90.9
K 0.145 0.898 0.130
K 0.980 0.767 0.385
K 0.029 0.237 0.127
K 0.837 0.560 0.117
K 0.142 0.443 0.376
K 0.505 0.755 0.359
K 0.196 0.902 0.632
K 0.953 0.763 0.855
K 0.053 0.237 0.631
K 0.827 0.099 0.881
K 0.847 0.548 0.621
K 0.140 0.445 0.875
Ag 0.873 0.104 0.389
Ag 0.544 0.234 0.127
Ag 0.443 0.765 0.885
Ag 0.566 0.226 0.620
Se 0.657 0.911 0.114
Se 0.340 0.096 0.388
Se 0.656 0.405 0.372
Se 0.316 0.589 0.121
Se 0.696 0.919 0.600
Se 0.328 0.091 0.899
Se 0.650 0.409 0.866
Se 0.350 0.587 0.631
O 0.802 0.039 0.125
O 0.739 0.347 0.244
O 0.788 0.327 0.473
O 0.244 0.952 0.369
O 0.327 0.106 0.048
O 0.212 0.445 0.118
O 0.757 0.550 0.378
O 0.157 0.192 0.349
O 0.203 0.664 0.010
O 0.782 0.798 0.180
O 0.219 0.656 0.239
O 0.709 0.942 0.453
O 0.828 0.039 0.655
O 0.744 0.333 0.748
O 0.757 0.335 0.979
O 0.197 0.957 0.879
O 0.341 0.112 0.537
O 0.212 0.456 0.629
O 0.769 0.548 0.863
O 0.179 0.203 0.855
O 0.264 0.668 0.517
O 0.838 0.794 0.620
O 0.262 0.668 0.747
O 0.676 0.876 0.968
K has 6 to 8 O at 2.54–3.14 Å (uncounted ones from 3.16); Ag has 2 or 3 O at 2.18–2.54 Å (uncounted ones from 2.63); Se has 3 O at 1.67–1.72 Å.
Volume 17.68 Å³/atom. Energy +3.9 meV/atom.
By those neighbours, the K polyhedra share corners, edges and faces with one another and form a three-dimensional network; no two Ag share an anion; no two Se share an anion. All the bonds between cations and anions together form a three-dimensional network.

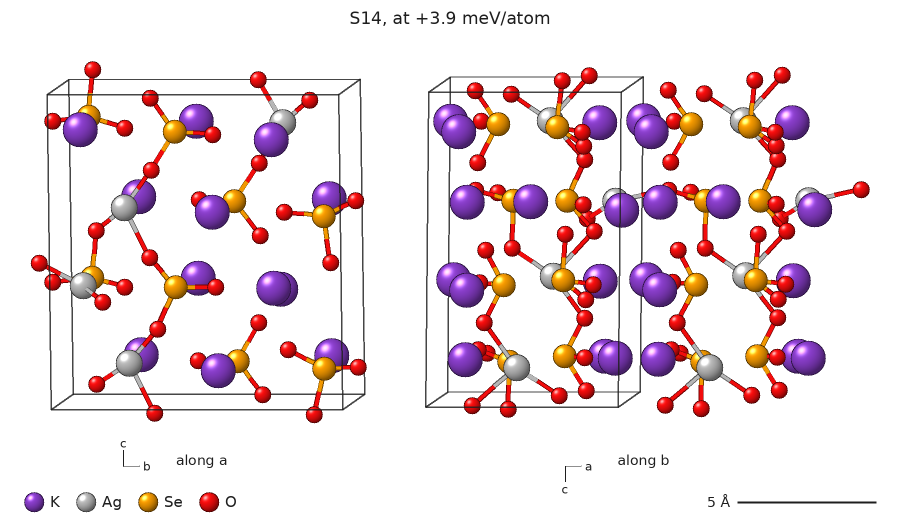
S14, at +3.9 meV/atom, seen along a (left) and along b (right), with its conventional cell outlined. The bonds of K are left out.

S15, with 36 atoms in the cell that was calculated:
P1; a 5.755, b 7.095, c 15.948, α 89.8, β 80.1, γ 87.3
K 0.008 0.832 0.999
K 0.549 0.499 0.875
K 0.948 0.351 0.022
K 0.091 0.205 0.800
K 0.205 0.514 0.563
K 0.669 0.308 0.658
K 0.807 0.162 0.432
K 0.348 0.357 0.326
K 0.430 0.145 0.117
Ag 0.658 0.798 0.661
Ag 0.338 0.876 0.346
Ag 0.893 0.569 0.225
Se 0.091 0.690 0.777
Se 0.548 0.019 0.891
Se 0.749 0.657 0.435
Se 0.265 0.016 0.560
Se 0.441 0.652 0.122
Se 0.903 0.966 0.229
O 0.340 0.587 0.721
O 0.877 0.601 0.728
O 0.058 0.572 0.869
O 0.579 0.140 0.799
O 0.294 0.114 0.947
O 0.752 0.111 0.940
O 0.899 0.502 0.363
O 0.465 0.643 0.419
O 0.743 0.533 0.525
O 0.275 0.138 0.469
O 0.136 0.172 0.634
O 0.556 0.010 0.572
O 0.601 0.649 0.025
O 0.187 0.554 0.107
O 0.569 0.475 0.172
O 0.940 0.063 0.133
O 0.657 0.074 0.283
O 0.121 0.058 0.274
K has 6 to 8 O at 2.52–3.18 Å (uncounted ones from 3.27); Ag has 3 O at 2.19–2.48 Å; Se has 3 O at 1.67–1.71 Å.
Volume 17.80 Å³/atom. Energy +4.1 meV/atom.
By those neighbours, the K polyhedra share corners, edges and faces with one another and form a three-dimensional network; no two Ag share an anion; no two Se share an anion. All the bonds between cations and anions together form a three-dimensional network.

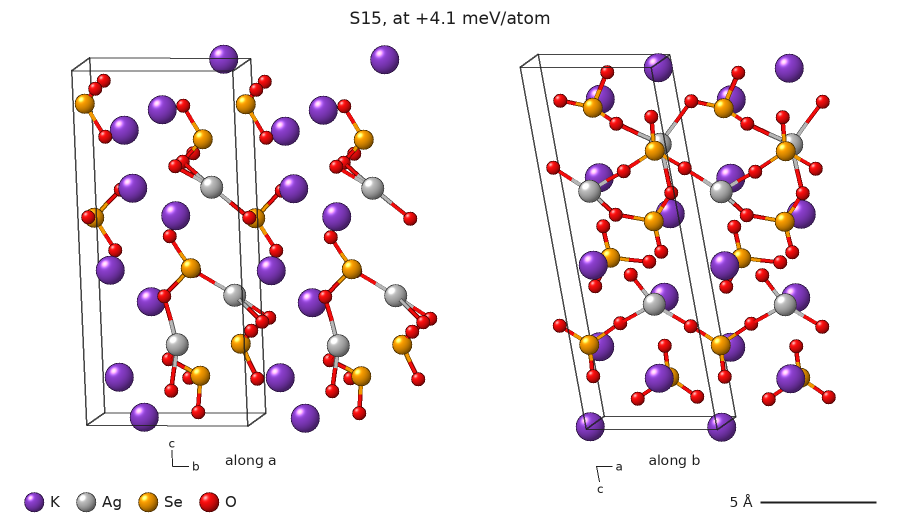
S15, at +4.1 meV/atom, seen along a (left) and along b (right), with its conventional cell outlined. The bonds of K are left out.

S16, with 36 atoms in the cell that was calculated:
P1; a 5.723, b 7.107, c 15.990, α 89.9, β 80.8, γ 89.5
K 0.972 0.837 0.001
K 0.544 0.503 0.875
K 0.011 0.354 0.021
K 0.083 0.211 0.800
K 0.191 0.521 0.567
K 0.654 0.312 0.660
K 0.785 0.165 0.433
K 0.319 0.366 0.331
K 0.448 0.150 0.124
Ag 0.646 0.803 0.661
Ag 0.326 0.885 0.348
Ag 0.850 0.542 0.229
Se 0.084 0.695 0.777
Se 0.545 0.024 0.893
Se 0.732 0.662 0.437
Se 0.246 0.021 0.562
Se 0.417 0.657 0.123
Se 0.888 0.976 0.231
O 0.330 0.585 0.728
O 0.872 0.610 0.724
O 0.027 0.578 0.870
O 0.597 0.144 0.801
O 0.273 0.099 0.936
O 0.718 0.134 0.953
O 0.865 0.506 0.364
O 0.443 0.656 0.422
O 0.726 0.538 0.526
O 0.259 0.144 0.471
O 0.129 0.178 0.635
O 0.538 0.011 0.573
O 0.353 0.633 0.025
O 0.263 0.483 0.177
O 0.701 0.574 0.111
O 0.947 0.070 0.134
O 0.642 0.093 0.277
O 0.100 0.067 0.282
K has 6 or 7 O at 2.53–3.13 Å (uncounted ones from 3.15); Ag has 3 O at 2.18–2.50 Å; Se has 3 O at 1.67–1.71 Å.
Volume 17.83 Å³/atom. Energy +4.2 meV/atom.
By those neighbours, the K polyhedra share corners, edges and faces with one another and form a three-dimensional network; no two Ag share an anion; no two Se share an anion. All the bonds between cations and anions together form a three-dimensional network.

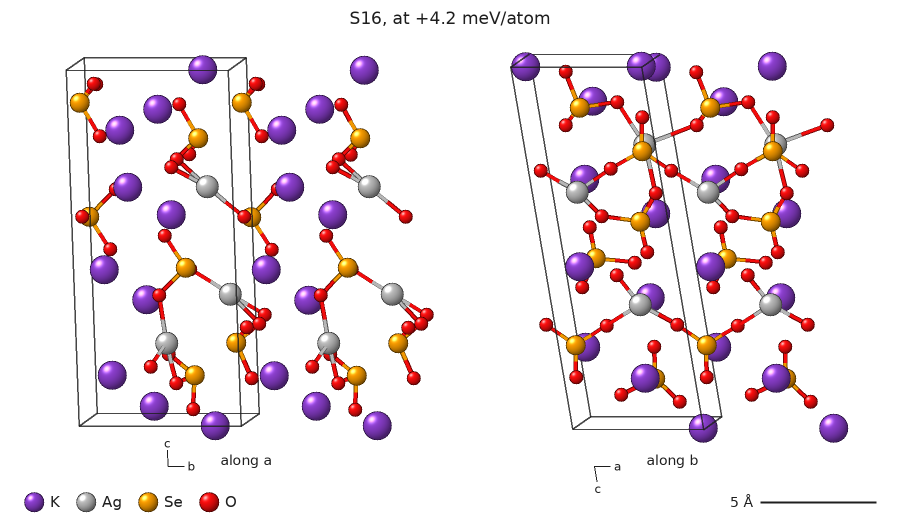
S16, at +4.2 meV/atom, seen along a (left) and along b (right), with its conventional cell outlined. The bonds of K are left out.

S17, with 36 atoms in the cell that was calculated:
P1; a 5.684, b 7.025, c 16.375, α 87.3, β 81.2, γ 88.7
K 0.542 0.504 0.898
K 0.008 0.285 0.994
K 0.134 0.164 0.768
K 0.217 0.480 0.548
K 0.667 0.379 0.671
K 0.784 0.168 0.450
K 0.900 0.484 0.202
K 0.337 0.368 0.335
K 0.446 0.178 0.130
Ag 0.006 0.776 0.985
Ag 0.672 0.893 0.680
Ag 0.337 0.883 0.343
Se 0.081 0.664 0.774
Se 0.595 0.007 0.894
Se 0.756 0.663 0.433
Se 0.235 0.001 0.562
Se 0.444 0.670 0.102
Se 0.901 0.995 0.231
O 0.212 0.518 0.702
O 0.789 0.665 0.759
O 0.068 0.526 0.862
O 0.598 0.144 0.807
O 0.475 0.152 0.968
O 0.890 0.003 0.905
O 0.892 0.514 0.364
O 0.465 0.655 0.419
O 0.747 0.534 0.523
O 0.275 0.127 0.471
O 0.997 0.112 0.614
O 0.462 0.082 0.607
O 0.688 0.561 0.052
O 0.225 0.583 0.054
O 0.400 0.547 0.193
O 0.935 0.114 0.139
O 0.669 0.108 0.285
O 0.135 0.078 0.272
K has 6 or 7 O at 2.56–3.13 Å (uncounted ones from 3.17); Ag has 3 O at 2.16–2.53 Å; Se has 3 O at 1.67–1.71 Å.
Volume 17.93 Å³/atom. Energy +4.2 meV/atom.
By those neighbours, the K polyhedra share corners, edges and faces with one another and form sheets; no two Ag share an anion; no two Se share an anion. All the bonds between cations and anions together form a three-dimensional network.

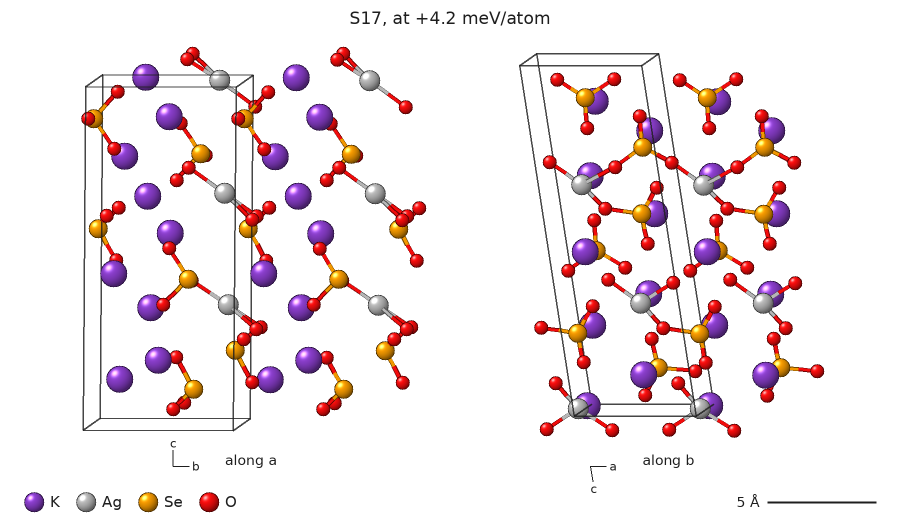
S17, at +4.2 meV/atom, seen along a (left) and along b (right), with its conventional cell outlined. The bonds of K are left out.

S18, with 24 atoms in the cell that was calculated:
P1; a 5.258, b 5.282, c 15.596, α 98.8, β 99.1, γ 90.8
K 0.159 0.824 0.494
K 0.888 0.125 0.997
K 0.977 0.688 0.158
K 0.727 0.913 0.657
K 0.310 0.028 0.834
K 0.072 0.260 0.333
Ag 0.389 0.622 0.998
Ag 0.658 0.325 0.493
Se 0.440 0.158 0.142
Se 0.195 0.376 0.637
Se 0.791 0.572 0.854
Se 0.608 0.790 0.349
O 0.212 0.341 0.528
O 0.472 0.529 0.857
O 0.570 0.110 0.353
O 0.638 0.766 0.458
O 0.913 0.609 0.964
O 0.874 0.416 0.635
O 0.479 0.839 0.139
O 0.410 0.181 0.033
O 0.913 0.752 0.328
O 0.234 0.075 0.660
O 0.135 0.195 0.163
O 0.812 0.872 0.831
K has 6 O at 2.67–3.05 Å; Ag has 4 O at 2.28–2.48 Å; Se has 3 O at 1.69–1.70 Å.
Volume 17.60 Å³/atom. Energy +4.4 meV/atom.

S19, with 48 atoms in the cell that was calculated:
P1; a 5.225, b 5.225, c 30.705, α 89.2, β 89.2, γ 88.0
K 0.825 0.739 0.585
K 0.807 0.731 0.902
K 0.831 0.234 0.671
K 0.319 0.724 0.820
K 0.821 0.235 0.503
K 0.298 0.226 0.090
K 0.318 0.231 0.423
K 0.315 0.717 0.173
K 0.822 0.220 0.336
K 0.815 0.216 0.997
K 0.317 0.218 0.256
K 0.315 0.717 0.997
Ag 0.328 0.228 0.745
Ag 0.326 0.731 0.503
Ag 0.825 0.731 0.745
Ag 0.813 0.721 0.255
Se 0.280 0.254 0.917
Se 0.301 0.255 0.576
Se 0.346 0.713 0.676
Se 0.842 0.211 0.813
Se 0.802 0.755 0.431
Se 0.777 0.752 0.077
Se 0.837 0.198 0.183
Se 0.338 0.697 0.328
O 0.163 0.238 0.814
O 0.327 0.187 0.522
O 0.668 0.748 0.672
O 0.807 0.889 0.817
O 0.328 0.215 0.972
O 0.318 0.393 0.675
O 0.289 0.772 0.730
O 0.314 0.574 0.910
O 0.984 0.231 0.586
O 0.341 0.576 0.574
O 0.784 0.268 0.759
O 0.961 0.221 0.914
O 0.659 0.735 0.326
O 0.818 0.702 0.022
O 0.154 0.224 0.173
O 0.313 0.380 0.338
O 0.871 0.729 0.485
O 0.799 0.877 0.185
O 0.811 0.265 0.237
O 0.826 0.072 0.421
O 0.457 0.717 0.084
O 0.808 0.071 0.080
O 0.268 0.724 0.274
O 0.481 0.716 0.433
K has 5 or 6 O at 2.65–3.13 Å; Ag has 4 or 6 O at 2.30–2.85 Å (uncounted ones from 2.87); Se has 3 O at 1.68–1.71 Å.
Volume 17.45 Å³/atom. Energy +4.4 meV/atom.

S20, with 36 atoms in the cell that was calculated:
P1; a 5.832, b 7.054, c 15.771, α 89.8, β 79.4, γ 88.4
K 0.026 0.136 0.995
K 0.567 0.490 0.892
K 0.022 0.651 0.989
K 0.652 0.638 0.659
K 0.775 0.884 0.437
K 0.320 0.172 0.337
K 0.903 0.503 0.214
K 0.351 0.655 0.353
K 0.439 0.792 0.129
Ag 0.111 0.824 0.769
Ag 0.623 0.110 0.676
Ag 0.204 0.551 0.565
Se 0.136 0.326 0.762
Se 0.572 0.969 0.881
Se 0.769 0.363 0.465
Se 0.166 0.024 0.570
Se 0.461 0.314 0.116
Se 0.888 0.985 0.220
O 0.050 0.516 0.708
O 0.432 0.348 0.746
O 0.055 0.393 0.865
O 0.514 0.843 0.797
O 0.846 0.891 0.889
O 0.407 0.866 0.966
O 0.741 0.303 0.365
O 0.036 0.460 0.449
O 0.588 0.556 0.489
O 0.253 0.941 0.470
O 0.313 0.879 0.629
O 0.891 0.940 0.595
O 0.263 0.401 0.060
O 0.709 0.413 0.066
O 0.395 0.436 0.210
O 0.936 0.867 0.125
O 0.088 0.886 0.272
O 0.639 0.890 0.271
K has 6 to 8 O at 2.57–3.30 Å (uncounted ones from 3.23); Ag has 2 or 4 O at 2.17–2.67 Å (uncounted ones from 2.67); Se has 3 O at 1.67–1.71 Å.
Volume 17.71 Å³/atom. Energy +4.5 meV/atom.

S21, with 24 atoms in the cell that was calculated:
Pc; a 5.362, b 7.344, c 11.730, α 90.0, β 116.3, γ 90.0
K 2a 0.467 0.204 0.249
K 2a 0.525 0.678 0.251
K 2a 0.171 0.903 0.407
Ag 2a 0.828 0.405 0.089
Se 2a 0.145 0.570 0.922
Se 2a 0.853 0.052 0.581
O 2a 0.333 0.435 0.048
O 2a 0.697 0.945 0.439
O 2a 0.184 0.924 0.106
O 2a 0.832 0.427 0.425
O 2a 0.083 0.434 0.796
O 2a 0.882 0.881 0.686
K has 6 O at 2.60–2.96 Å; Ag has 4 O at 2.29–2.49 Å; Se has 3 O at 1.68–1.71 Å.
Volume 17.26 Å³/atom. Energy +4.5 meV/atom.

S22, with 24 atoms in the cell that was calculated:
P-1; a 5.426, b 7.104, c 11.009, α 94.0, β 92.1, γ 95.7
K 2i 0.280 0.680 0.917
K 2i 0.752 0.854 0.422
K 2i 0.230 0.569 0.247
Ag 2i 0.257 0.090 0.246
Se 2i 0.264 0.665 0.588
Se 2i 0.194 0.182 0.908
O 2i 0.729 0.671 0.201
O 2i 0.838 0.192 0.301
O 2i 0.244 0.788 0.463
O 2i 0.218 0.328 0.036
O 2i 0.576 0.688 0.623
O 2i 0.122 0.859 0.115
K has 6 O at 2.66–2.92 Å; Ag has 3 O at 2.16–2.54 Å; Se has 3 O at 1.68–1.72 Å.
Volume 17.53 Å³/atom. Energy +4.6 meV/atom.

S23, with 48 atoms in the cell that was calculated:
P-1; a 5.677, b 10.701, c 14.997, α 108.8, β 99.1, γ 90.1
K 2i 0.105 0.787 0.171
K 2i 0.617 0.609 0.235
K 2i 0.656 0.966 0.327
K 2i 0.841 0.483 0.667
K 2i 0.870 0.856 0.734
K 2i 0.415 0.767 0.835
Ag 2i 0.742 0.718 0.478
Ag 1a 0.000 0.000 0.000
Ag 1e 0.500 0.500 0.000
Se 2i 0.198 0.869 0.421
Se 2i 0.979 0.612 0.917
Se 2i 0.562 0.882 0.079
Se 2i 0.333 0.638 0.587
O 2i 0.821 0.980 0.116
O 2i 0.916 0.707 0.847
O 2i 0.940 0.771 0.379
O 2i 0.398 0.766 0.370
O 2i 0.280 0.787 0.660
O 2i 0.322 0.540 0.654
O 2i 0.634 0.652 0.588
O 2i 0.610 0.779 0.144
O 2i 0.367 0.984 0.135
O 2i 0.852 0.464 0.848
O 2i 0.278 0.591 0.913
O 2i 0.163 0.971 0.357
K has 6 or 7 O at 2.60–3.00 Å; Ag has 2 or 3 O at 2.14–2.50 Å; Se has 3 O at 1.67–1.72 Å.
Volume 17.71 Å³/atom. Energy +4.6 meV/atom.

S28, with 36 atoms in the cell that was calculated:
P1; a 6.065, b 6.856, c 15.725, α 91.7, β 100.2, γ 90.8
K 0.002 0.662 0.997
K 0.343 0.729 0.669
K 0.337 0.225 0.683
K 0.234 0.358 0.441
K 0.789 0.090 0.556
K 0.693 0.716 0.336
K 0.684 0.210 0.335
K 0.572 0.341 0.120
K 0.110 0.067 0.197
Ag 0.738 0.158 0.925
Ag 0.875 0.360 0.772
Ag 0.251 0.096 0.921
Se 0.890 0.869 0.771
Se 0.440 0.555 0.885
Se 0.235 0.879 0.446
Se 0.787 0.561 0.566
Se 0.555 0.860 0.103
Se 0.138 0.549 0.223
O 0.147 0.968 0.774
O 0.720 0.036 0.719
O 0.857 0.897 0.875
O 0.621 0.436 0.961
O 0.531 0.500 0.793
O 0.201 0.417 0.879
O 0.473 0.977 0.424
O 0.033 0.990 0.378
O 0.216 0.985 0.543
O 0.987 0.451 0.638
O 0.822 0.459 0.471
O 0.547 0.457 0.583
O 0.762 0.973 0.064
O 0.315 0.955 0.049
O 0.571 0.968 0.202
O 0.359 0.450 0.287
O 0.139 0.436 0.127
O 0.917 0.443 0.257
K has 6 or 7 O at 2.59–3.26 Å (uncounted ones from 3.34); Ag has 3 or 4 O at 2.12–2.53 Å; Se has 3 O at 1.67–1.70 Å.
Volume 17.87 Å³/atom. Energy +5.0 meV/atom.
By those neighbours, the K polyhedra share corners, edges and faces with one another and form sheets; the Ag polyhedra share corners with one another and form isolated groups; no two Se share an anion. All the bonds between cations and anions together form a three-dimensional network.

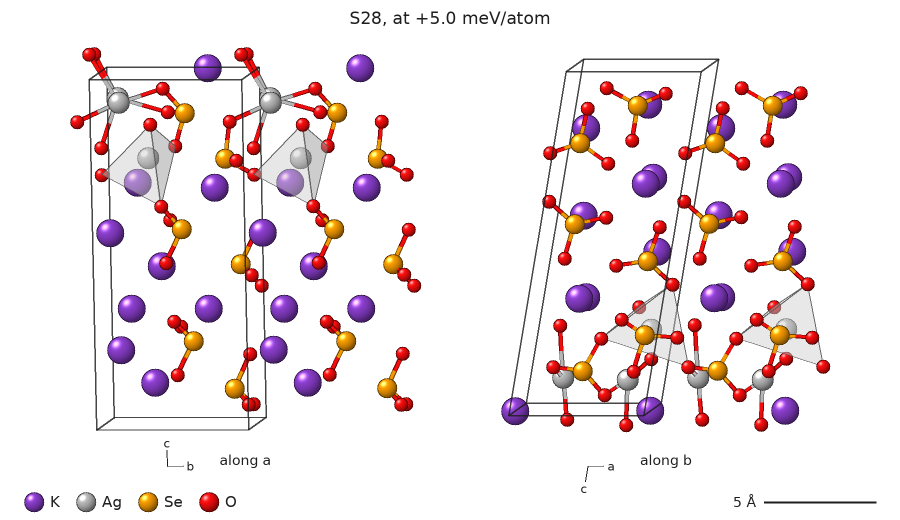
S28, at +5.0 meV/atom, seen along a (left) and along b (right), with its conventional cell outlined. Polyhedra are drawn round Ag where four to nine neighbours enclose it, and the bonds of K are left out.

S39, with 36 atoms in the cell that was calculated:
P1; a 5.839, b 6.912, c 15.909, α 92.0, β 99.9, γ 90.3
K 0.983 0.133 0.993
K 0.449 0.481 0.891
K 0.983 0.651 0.986
K 0.331 0.636 0.662
K 0.215 0.018 0.438
K 0.676 0.188 0.338
K 0.097 0.519 0.206
K 0.684 0.673 0.347
K 0.565 0.800 0.125
Ag 0.892 0.778 0.768
Ag 0.334 0.145 0.665
Ag 0.783 0.488 0.562
Se 0.904 0.290 0.764
Se 0.435 0.963 0.878
Se 0.227 0.501 0.452
Se 0.768 0.993 0.573
Se 0.544 0.317 0.113
Se 0.118 0.005 0.217
O 0.746 0.460 0.707
O 0.180 0.337 0.748
O 0.913 0.376 0.864
O 0.511 0.822 0.800
O 0.598 0.876 0.966
O 0.165 0.877 0.884
O 0.068 0.401 0.363
O 0.497 0.416 0.447
O 0.147 0.374 0.531
O 0.760 0.943 0.469
O 0.914 0.803 0.621
O 0.488 0.944 0.585
O 0.303 0.411 0.056
O 0.755 0.413 0.067
O 0.574 0.442 0.207
O 0.090 0.877 0.124
O 0.358 0.912 0.275
O 0.906 0.912 0.264
K has 6 or 8 O at 2.56–3.20 Å; Ag has 2 or 4 O at 2.15–2.47 Å; Se has 3 O at 1.67–1.71 Å.
Volume 17.56 Å³/atom. Energy +5.9 meV/atom.
By those neighbours, the K polyhedra share corners, edges and faces with one another and form a three-dimensional network; the Ag polyhedra share edges with one another and form isolated groups; no two Se share an anion. All the bonds between cations and anions together form a three-dimensional network.

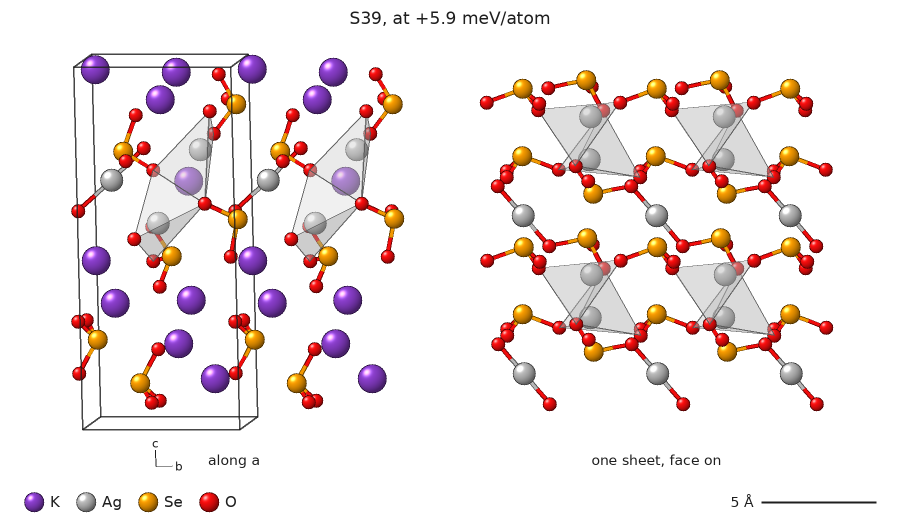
S39, at +5.9 meV/atom, seen along a (left) and as one sheet, face on (right), with its conventional cell outlined. Polyhedra are drawn round Ag where four to nine neighbours enclose it, and the bonds of K are left out.

S370, with 24 atoms in the cell that was calculated:
P1; a 5.841, b 6.942, c 10.427, α 90.0, β 93.1, γ 90.1
K 0.745 0.160 0.097
K 0.249 0.986 0.256
K 0.755 0.002 0.765
K 0.273 0.830 0.923
K 0.770 0.839 0.427
K 0.254 0.159 0.572
Ag 0.266 0.485 0.242
Ag 0.772 0.501 0.744
Se 0.764 0.652 0.097
Se 0.235 0.336 0.920
Se 0.266 0.652 0.597
Se 0.751 0.342 0.424
O 0.829 0.809 0.982
O 0.477 0.709 0.708
O 0.033 0.755 0.658
O 0.272 0.229 0.066
O 0.950 0.298 0.886
O 0.755 0.237 0.570
O 0.319 0.799 0.474
O 0.362 0.182 0.823
O 0.932 0.202 0.346
O 0.532 0.756 0.158
O 0.493 0.273 0.357
O 0.969 0.694 0.216
K has 6 or 7 O at 2.56–3.26 Å (uncounted ones from 3.23); Ag has 4 O at 2.25–2.62 Å; Se has 3 O at 1.68–1.70 Å.
Volume 17.59 Å³/atom. Energy +10.5 meV/atom.
By those neighbours, the K polyhedra share corners, edges and faces with one another and form sheets; no two Ag share an anion; no two Se share an anion. All the bonds between cations and anions together form a three-dimensional network.

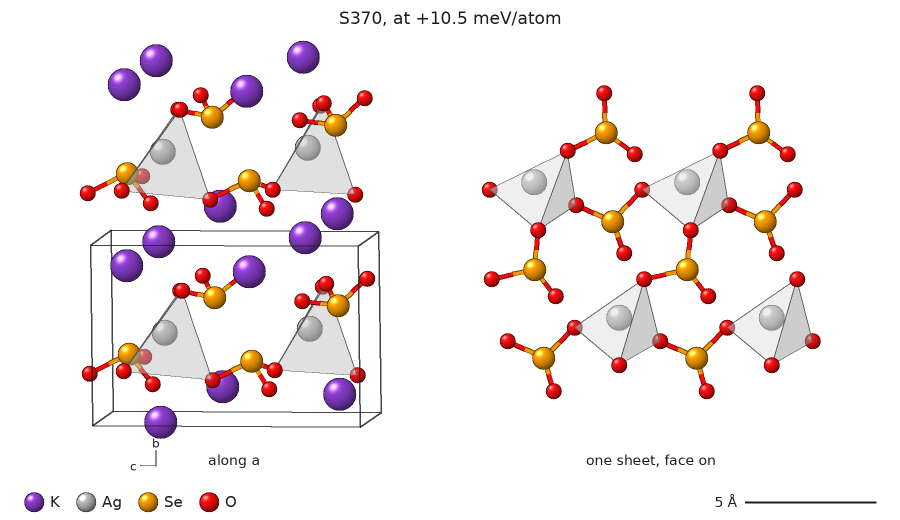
S370, at +10.5 meV/atom, seen along a (left) and as one sheet, face on (right), with its conventional cell outlined. Polyhedra are drawn round Ag, and the bonds of K are left out.

The lowest state's formation energy from the elements is -1.385 eV per atom. It lies at +46.3 meV/atom against the lowest mixture of the competing phases that were tried. At 0 K in this potential, K3AgSe2O6 is unstable against decomposition into Ag2Se and K2SeO4. In this potential, at 100, 200, 300, 450, 600, 750 and 900 K K3AgSe2O6 is unstable, and would split into Ag2Se and K2SeO4.
